# Powder patterns and thermal motion: Nb5Ag3Cl28, polymorph S2

DFT here is VASP in r²SCAN+rVV10.

The nominal charges in Nb5Ag3Cl28 are Nb +5, Ag +1 and Cl -1.

The phonons here are calculated in the learned interatomic potential that was used for the structure search.

A powder pattern is how a laboratory would recognise the phase. The lines' places follow from the cell by Bragg's law, λ = 2d sin θ, and their strengths from the structure factor F = Σ f·exp(−2π² g·U·g)·exp(2πi g·r), summed over the atoms. Here g is the reciprocal vector of length 1/d, r an atom's place, U its tensor of mean square displacements, and f its scattering strength. For X-rays f starts at the atomic number and falls with sin θ/λ, and for neutrons it's a fixed length, which doesn't grow with the atomic number. Both come from standard tables for neutral, natural atoms. The wavelength is set to λ = 1.5406 Å (copper Kα₁) throughout.

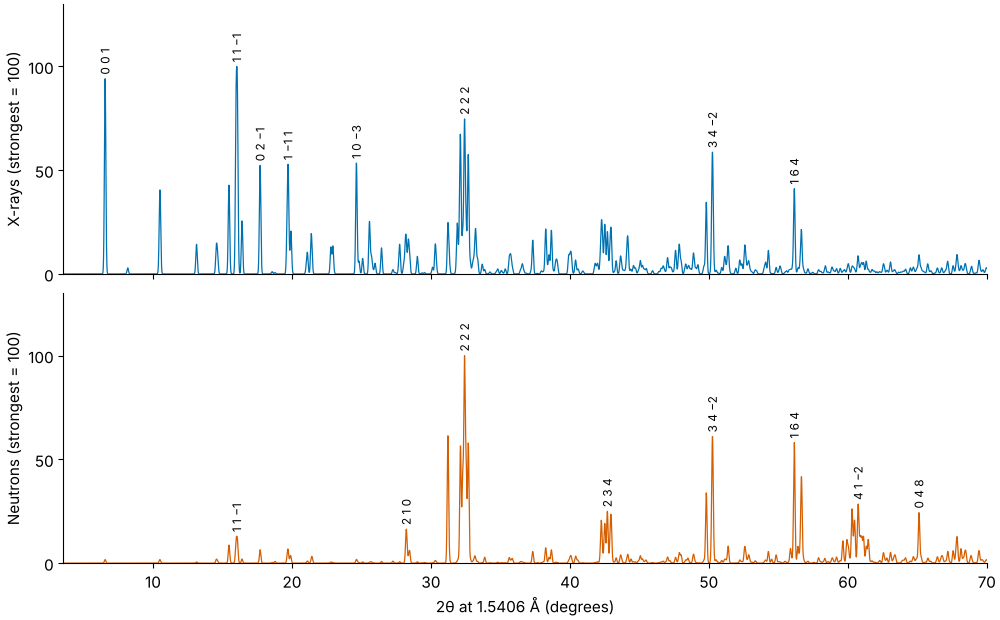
The calculated powder pattern of S2, for X-rays (top) and neutrons (bottom). Lines are given a full width of 0.12°, and some strong peaks are labelled, in the conventional cell of S2, by the reflection that adds the most at their top.

## Polymorph S2

DFT's static cell, in P1, has a = 6.316, b = 11.217 and c = 13.472 Å, with α = 89.8°, β = 89.9° and γ = 74.3°. No thermal expansion could be calculated for it, so that cell is used, and a warm sample's lines would shift.

Its harmonic phonons in the learned potential aren't all real as interpolated, so no thermal factors are applied, and the lines at high angles are too strong.

### The strongest X-ray line, worked through

For 0 0 1, d = 13.4722 Å, so 2θ = 6.56° and sin θ/λ = 0.0371 per Å. Each element's sum is over its atoms in the calculated cell of 36, and holds their phases.

| Element | f (electrons) | Sum, real part | Imaginary part |
| --- | --- | --- | --- |
| Cl | 16.73 | −0.096 | −0.330 |
| Nb | 40.41 | −0.164 | −0.515 |
| Ag | 46.52 | 1.140 | 2.338 |

Adding f times each sum gives |F| = 93.8 electrons. The line's strength is |F|² times the number of equivalent reflections, 2, times the Lorentz and polarisation factor (1 + cos²2θ)/(sin²θ·cos θ) = 608.8. Neutrons have the same form without the factor 1 + cos²2θ.

### Lines

From 2θ = 3.1° to 70°, 358 distinct reflections reach 1% of the strongest for X-rays or for neutrons. These are the 150 strongest. Reflections that overlap are listed apart.

| h k l | d (Å) | 2θ (°) | Equivalents | X-ray F (electrons) | X-ray strength (strongest = 100) | Neutron F (fm) | Neutron strength (strongest = 100) |
| --- | --- | --- | --- | --- | --- | --- | --- |
| 0 0 1 | 13.4722 | 6.56 | 2 | 93.8 | 100.0 | 8.5 | 2.8 |
| 0 1 1 | 8.4411 | 10.47 | 2 | 53.3 | 12.6 | 8.5 | 1.1 |
| 0 1 −1 | 8.4093 | 10.51 | 2 | 86.7 | 33.0 | 11.2 | 1.9 |
| 0 0 2 | 6.7361 | 13.13 | 2 | 73.7 | 15.2 | 9.8 | 1.0 |
| 1 0 0 | 6.0797 | 14.56 | 2 | 75.7 | 13.0 | 18.6 | 2.8 |
| 1 1 0 | 6.0437 | 14.65 | 2 | 63.3 | 9.0 | 13.6 | 1.5 |
| 0 1 2 | 5.7250 | 15.47 | 2 | 149.3 | 44.8 | 43.4 | 13.4 |
| 1 0 1 | 5.5422 | 15.98 | 2 | 195.6 | 71.9 | 47.4 | 15.1 |
| 1 0 −1 | 5.5410 | 15.98 | 2 | 61.9 | 7.2 | 13.2 | 1.2 |
| 1 1 1 | 5.5193 | 16.05 | 2 | 57.3 | 6.1 | 10.1 | 0.7 |
| 1 1 −1 | 5.5092 | 16.07 | 2 | 204.2 | 77.4 | 49.2 | 16.0 |
| 0 2 0 | 5.3985 | 16.41 | 2 | 123.5 | 27.2 | 22.8 | 3.3 |
| 0 2 −1 | 5.0045 | 17.71 | 2 | 189.6 | 54.7 | 43.9 | 10.6 |
| 1 0 2 | 4.5139 | 19.65 | 2 | 114.9 | 16.2 | 19.7 | 1.7 |
| −1 1 1 | 4.5015 | 19.71 | 2 | 83.9 | 8.6 | 40.2 | 7.2 |
| 1 −1 1 | 4.4973 | 19.72 | 2 | 125.8 | 19.3 | 20.4 | 1.9 |
| 1 1 −2 | 4.4930 | 19.74 | 2 | 121.0 | 17.8 | 15.8 | 1.1 |
| 1 2 1 | 4.4608 | 19.89 | 2 | 64.8 | 5.0 | 33.6 | 4.9 |
| 1 2 −1 | 4.4508 | 19.93 | 2 | 123.8 | 18.3 | 19.2 | 1.6 |
| 0 2 −2 | 4.2047 | 21.11 | 2 | 97.8 | 10.1 | 20.6 | 1.7 |
| 0 1 3 | 4.1521 | 21.38 | 2 | 131.5 | 17.8 | 18.7 | 1.3 |
| 0 1 −3 | 4.1407 | 21.44 | 2 | 70.4 | 5.1 | 34.9 | 4.6 |
| −1 1 2 | 3.8974 | 22.80 | 2 | 120.1 | 13.0 | 13.5 | 0.6 |
| 1 2 2 | 3.8729 | 22.94 | 2 | 125.2 | 14.0 | 11.7 | 0.4 |
| 1 0 −3 | 3.6117 | 24.63 | 2 | 196.9 | 29.8 | 26.1 | 2.0 |
| 1 1 3 | 3.6088 | 24.65 | 2 | 190.5 | 27.8 | 16.5 | 0.8 |
| 1 −2 0 | 3.5834 | 24.83 | 2 | 92.1 | 6.4 | 12.1 | 0.4 |
| 1 3 0 | 3.5468 | 25.09 | 2 | 103.5 | 7.9 | 19.1 | 1.0 |
| 0 3 1 | 3.4804 | 25.57 | 2 | 189.1 | 25.4 | 12.2 | 0.4 |
| 1 −2 1 | 3.4610 | 25.72 | 2 | 107.8 | 8.1 | 14.1 | 0.5 |
| 1 3 −1 | 3.4265 | 25.98 | 2 | 88.9 | 5.4 | 7.2 | 0.1 |
| 0 0 4 | 3.3681 | 26.44 | 2 | 142.2 | 13.4 | 23.2 | 1.4 |
| 0 1 −4 | 3.2117 | 27.75 | 2 | 150.2 | 13.5 | 22.3 | 1.1 |
| 0 3 2 | 3.1794 | 28.04 | 2 | 85.4 | 4.3 | 3.4 | 0.0 |
| −1 2 2 | 3.1668 | 28.16 | 2 | 139.5 | 11.3 | 21.4 | 1.0 |
| 1 −2 2 | 3.1605 | 28.21 | 2 | 120.1 | 8.3 | 67.8 | 10.2 |
| 2 1 0 | 3.1578 | 28.24 | 2 | 98.3 | 5.6 | 87.4 | 17.0 |
| 1 3 2 | 3.1435 | 28.37 | 2 | 167.3 | 15.9 | 40.9 | 3.7 |
| 1 3 −2 | 3.1332 | 28.46 | 2 | 123.0 | 8.6 | 65.6 | 9.4 |
| 2 1 1 | 3.0754 | 29.01 | 2 | 89.6 | 4.4 | 17.1 | 0.6 |
| 2 1 −1 | 3.0735 | 29.03 | 2 | 94.3 | 4.8 | 15.3 | 0.5 |
| 2 2 −1 | 2.9470 | 30.30 | 2 | 97.0 | 4.7 | 27.4 | 1.5 |
| 1 1 4 | 2.9451 | 30.32 | 2 | 93.9 | 4.4 | 10.2 | 0.2 |
| 0 2 4 | 2.8625 | 31.22 | 2 | 220.6 | 22.6 | 233.3 | 100.0 |
| 0 2 −4 | 2.8526 | 31.33 | 2 | 97.5 | 4.4 | 30.9 | 1.7 |
| −1 2 3 | 2.8042 | 31.89 | 2 | 203.2 | 18.3 | 18.4 | 0.6 |
| 0 3 −3 | 2.8031 | 31.90 | 2 | 116.4 | 6.0 | 14.7 | 0.4 |
| 1 −2 3 | 2.7977 | 31.96 | 2 | 103.6 | 4.7 | 36.2 | 2.3 |
| 1 3 3 | 2.7888 | 32.07 | 2 | 215.5 | 20.3 | 33.0 | 1.9 |
| 1 −3 0 | 2.7840 | 32.13 | 2 | 365.9 | 58.4 | 228.8 | 91.2 |
| 2 0 −2 | 2.7705 | 32.29 | 2 | 194.4 | 16.3 | 191.1 | 63.0 |
| 1 4 0 | 2.7599 | 32.41 | 2 | 194.6 | 16.2 | 199.6 | 68.3 |
| 2 2 2 | 2.7597 | 32.42 | 2 | 368.5 | 58.1 | 224.7 | 86.5 |
| 2 2 −2 | 2.7546 | 32.48 | 2 | 97.9 | 4.1 | 44.6 | 3.4 |
| 1 −1 4 | 2.7501 | 32.53 | 2 | 217.2 | 20.0 | 205.8 | 72.0 |
| 2 −1 0 | 2.7389 | 32.67 | 2 | 124.4 | 6.5 | 27.2 | 1.2 |
| 1 2 −4 | 2.7373 | 32.69 | 2 | 360.8 | 54.7 | 235.3 | 93.4 |
| 1 −3 1 | 2.7248 | 32.84 | 2 | 98.8 | 4.1 | 41.2 | 2.8 |
| 2 3 0 | 2.7127 | 32.99 | 2 | 101.6 | 4.2 | 25.7 | 1.1 |
| 1 4 1 | 2.7059 | 33.08 | 2 | 112.9 | 5.2 | 24.4 | 1.0 |
| 0 4 0 | 2.6992 | 33.16 | 2 | 131.9 | 7.1 | 43.8 | 3.1 |
| 0 0 5 | 2.6944 | 33.22 | 2 | 216.4 | 19.0 | 33.8 | 1.9 |
| 2 −1 1 | 2.6836 | 33.36 | 2 | 117.8 | 5.6 | 10.4 | 0.2 |
| 2 3 −1 | 2.6577 | 33.70 | 2 | 108.1 | 4.6 | 11.9 | 0.2 |
| 0 4 −1 | 2.6447 | 33.87 | 2 | 74.6 | 2.2 | 54.4 | 4.7 |
| 2 0 −3 | 2.5170 | 35.64 | 2 | 123.0 | 5.3 | 24.0 | 0.8 |
| 2 2 3 | 2.5099 | 35.75 | 2 | 131.4 | 6.0 | 30.7 | 1.4 |
| 0 3 −4 | 2.4544 | 36.58 | 2 | 110.4 | 4.0 | 22.5 | 0.7 |
| 0 2 −5 | 2.4071 | 37.33 | 2 | 233.9 | 17.2 | 83.4 | 9.2 |
| −2 2 1 | 2.3507 | 38.26 | 2 | 267.0 | 21.2 | 96.6 | 11.8 |
| 1 2 −5 | 2.3366 | 38.50 | 2 | 171.8 | 8.7 | 58.6 | 4.3 |
| 2 4 1 | 2.3268 | 38.67 | 2 | 275.1 | 22.0 | 91.6 | 10.4 |
| 0 4 −3 | 2.3096 | 38.97 | 2 | 130.9 | 4.9 | 21.3 | 0.6 |
| 2 1 4 | 2.3053 | 39.04 | 2 | 117.6 | 3.9 | 16.2 | 0.3 |
| 2 1 −4 | 2.3020 | 39.10 | 2 | 117.4 | 3.9 | 16.3 | 0.3 |
| 2 0 4 | 2.2570 | 39.91 | 2 | 163.2 | 7.2 | 39.2 | 1.8 |
| −2 2 2 | 2.2507 | 40.03 | 2 | 147.9 | 5.9 | 57.6 | 3.9 |
| 2 2 −4 | 2.2465 | 40.11 | 2 | 165.5 | 7.3 | 53.8 | 3.4 |
| 2 4 2 | 2.2304 | 40.41 | 2 | 162.4 | 7.0 | 68.2 | 5.3 |
| −1 4 2 | 2.1371 | 42.25 | 2 | 289.1 | 19.9 | 172.3 | 31.4 |
| 0 5 1 | 2.1335 | 42.33 | 2 | 223.8 | 11.9 | 57.8 | 3.5 |
| 1 −4 2 | 2.1331 | 42.34 | 2 | 132.8 | 4.2 | 55.3 | 3.2 |
| −2 1 4 | 2.1257 | 42.49 | 2 | 256.0 | 15.4 | 139.7 | 20.4 |
| 1 5 2 | 2.1237 | 42.53 | 2 | 212.6 | 10.6 | 112.9 | 13.3 |
| 2 3 4 | 2.1159 | 42.70 | 2 | 302.9 | 21.4 | 195.1 | 39.5 |
| 1 0 6 | 2.1065 | 42.90 | 2 | 205.3 | 9.7 | 115.3 | 13.7 |
| 1 1 −6 | 2.1031 | 42.97 | 2 | 279.8 | 18.0 | 173.1 | 30.8 |
| 2 4 −3 | 2.0865 | 43.33 | 2 | 172.7 | 6.7 | 64.3 | 4.2 |
| 3 1 1 | 2.0729 | 43.63 | 2 | 170.4 | 6.4 | 67.9 | 4.6 |
| 2 1 5 | 2.0511 | 44.12 | 2 | 216.7 | 10.2 | 56.4 | 3.1 |
| 2 1 −5 | 2.0482 | 44.18 | 2 | 248.4 | 13.3 | 73.4 | 5.3 |
| 1 −4 3 | 2.0100 | 45.07 | 2 | 176.5 | 6.4 | 75.3 | 5.4 |
| 3 3 2 | 1.9314 | 47.01 | 2 | 149.6 | 4.2 | 48.1 | 2.0 |
| 2 4 −4 | 1.9299 | 47.05 | 2 | 149.0 | 4.2 | 58.0 | 2.9 |
| 2 3 −5 | 1.9087 | 47.60 | 2 | 193.3 | 6.8 | 71.7 | 4.4 |
| 0 3 6 | 1.9083 | 47.61 | 2 | 149.8 | 4.1 | 13.1 | 0.1 |
| 3 2 3 | 1.8984 | 47.88 | 2 | 249.7 | 11.2 | 94.6 | 7.6 |
| 1 3 −6 | 1.8938 | 48.00 | 2 | 172.3 | 5.3 | 77.4 | 5.1 |
| 1 −5 1 | 1.8616 | 48.89 | 2 | 222.4 | 8.5 | 75.2 | 4.6 |
| 1 6 −1 | 1.8500 | 49.21 | 2 | 162.0 | 4.4 | 12.6 | 0.1 |
| 3 −1 2 | 1.8290 | 49.82 | 2 | 460.7 | 34.9 | 263.3 | 55.2 |
| 3 4 2 | 1.8159 | 50.20 | 2 | 151.0 | 3.7 | 53.8 | 2.3 |
| 0 5 −4 | 1.8147 | 50.24 | 2 | 438.8 | 31.1 | 257.4 | 52.0 |
| 3 4 −2 | 1.8131 | 50.28 | 2 | 466.0 | 35.0 | 269.4 | 56.9 |
| 1 2 7 | 1.7845 | 51.15 | 2 | 163.4 | 4.1 | 43.7 | 1.5 |
| −2 4 1 | 1.7766 | 51.39 | 2 | 287.4 | 12.7 | 130.7 | 12.9 |
| −3 1 3 | 1.7506 | 52.21 | 2 | 168.0 | 4.2 | 7.5 | 0.0 |
| 3 4 3 | 1.7393 | 52.58 | 2 | 253.0 | 9.3 | 108.5 | 8.6 |
| 1 3 −7 | 1.6888 | 54.27 | 2 | 233.7 | 7.4 | 91.0 | 5.7 |
| 0 5 5 | 1.6882 | 54.29 | 2 | 189.4 | 4.9 | 72.9 | 3.7 |
| 0 6 3 | 1.6726 | 54.84 | 2 | 156.9 | 3.3 | 96.2 | 6.3 |
| −1 5 4 | 1.6442 | 55.87 | 2 | 44.7 | 0.3 | 128.1 | 10.8 |
| 1 6 4 | 1.6369 | 56.14 | 2 | 423.9 | 22.5 | 273.2 | 49.0 |
| −2 2 6 | 1.6366 | 56.16 | 2 | 408.4 | 20.9 | 266.1 | 46.4 |
| 2 4 6 | 1.6299 | 56.41 | 2 | 45.6 | 0.3 | 131.1 | 11.2 |
| 2 0 7 | 1.6263 | 56.54 | 2 | 90.5 | 1.0 | 75.5 | 3.7 |
| 2 2 7 | 1.6251 | 56.59 | 2 | 128.3 | 2.0 | 76.3 | 3.8 |
| 1 1 8 | 1.6233 | 56.66 | 2 | 405.7 | 20.2 | 280.6 | 50.9 |
| 1 0 −8 | 1.6228 | 56.68 | 2 | 49.2 | 0.3 | 156.4 | 15.8 |
| −3 3 2 | 1.5490 | 59.64 | 2 | 80.3 | 0.7 | 168.6 | 17.0 |
| 0 7 0 | 1.5424 | 59.92 | 2 | 98.3 | 1.0 | 169.3 | 17.0 |
| 1 −5 5 | 1.5397 | 60.04 | 2 | 198.3 | 4.2 | 138.1 | 11.3 |
| 3 6 2 | 1.5338 | 60.29 | 2 | 108.3 | 1.3 | 182.1 | 19.5 |
| 3 1 6 | 1.5336 | 60.30 | 2 | 127.0 | 1.7 | 192.3 | 21.7 |
| 3 6 −2 | 1.5313 | 60.40 | 2 | 120.5 | 1.5 | 81.7 | 3.9 |
| 3 2 −6 | 1.5297 | 60.47 | 2 | 106.4 | 1.2 | 190.5 | 21.2 |
| 2 −5 2 | 1.5290 | 60.50 | 2 | 99.4 | 1.0 | 146.1 | 12.5 |
| 4 1 −2 | 1.5239 | 60.73 | 2 | 241.8 | 6.1 | 204.6 | 24.3 |
| 0 3 −8 | 1.5231 | 60.76 | 2 | 139.5 | 2.0 | 198.6 | 22.9 |
| 4 3 2 | 1.5203 | 60.89 | 2 | 100.1 | 1.0 | 169.0 | 16.5 |
| 2 −3 6 | 1.5177 | 61.00 | 2 | 206.2 | 4.4 | 180.1 | 18.7 |
| 2 7 −2 | 1.5148 | 61.13 | 2 | 227.6 | 5.4 | 181.5 | 19.0 |
| 4 0 1 | 1.5104 | 61.33 | 2 | 226.0 | 5.2 | 138.4 | 11.0 |
| 2 5 −6 | 1.5073 | 61.47 | 2 | 135.8 | 1.9 | 163.4 | 15.2 |
| 3 6 −3 | 1.4836 | 62.56 | 2 | 181.5 | 3.2 | 114.5 | 7.3 |
| 4 3 −3 | 1.4726 | 63.08 | 2 | 119.9 | 1.4 | 96.4 | 5.1 |
| −3 2 5 | 1.4670 | 63.35 | 2 | 130.5 | 1.6 | 83.4 | 3.8 |
| 0 4 8 | 1.4312 | 65.12 | 2 | 298.3 | 8.0 | 269.7 | 38.2 |
| 4 2 −4 | 1.4288 | 65.25 | 2 | 157.1 | 2.2 | 83.4 | 3.6 |
| 2 −3 7 | 1.4059 | 66.45 | 2 | 169.9 | 2.5 | 91.9 | 4.3 |
| 1 8 −1 | 1.3922 | 67.19 | 2 | 203.7 | 3.5 | 97.0 | 4.7 |
| 2 −6 0 | 1.3920 | 67.20 | 2 | 153.7 | 2.0 | 92.6 | 4.3 |
| 4 0 −4 | 1.3852 | 67.57 | 2 | 201.4 | 3.4 | 126.6 | 8.0 |
| 4 −1 3 | 1.3813 | 67.79 | 2 | 171.7 | 2.4 | 114.7 | 6.5 |
| 2 8 0 | 1.3799 | 67.86 | 2 | 191.7 | 3.0 | 147.5 | 10.8 |
| 2 −2 8 | 1.3750 | 68.14 | 2 | 175.3 | 2.5 | 146.6 | 10.6 |
| 4 5 −3 | 1.3701 | 68.42 | 2 | 169.1 | 2.3 | 91.6 | 4.1 |
| 2 4 −8 | 1.3686 | 68.50 | 2 | 158.4 | 2.0 | 113.2 | 6.3 |
| −3 1 7 | 1.3526 | 69.43 | 2 | 185.6 | 2.7 | 99.6 | 4.8 |
| 3 −1 7 | 1.3521 | 69.46 | 2 | 196.4 | 3.0 | 89.7 | 3.9 |

## Limits

Texture, absorption, anomalous scattering and diffuse scattering are left out. No thermal factors or expansion could be calculated for S2, since too many of its interpolated phonons in the learned potential are imaginary.
